# Photoelasticity: Sr3Sn2Mo7O28, polymorph F1

The nominal charges in Sr3Sn2Mo7O28 are Sr +2, Sn +4, Mo +6 and O -2.

## Ordering F1-1 (P1)

It stands for 83% of the polymorph at 300 K. Its modes are its own, so what follows isn't averaged with other orderings.

The modes are from r²SCAN+rVV10, and the response to a field from r²SCAN, in our DFT code.

A strain changes the refractive indices. The photoelastic tensor p is the slope of the inverse of ε∞ against the strain.

The relaxed cell was strained in each of the six ways, in both senses, with the atoms held at their fractional places. The stress in GPa, positive in tension, and the forces in eV/Å are from r²SCAN+rVV10 on a mesh of 4×4×3 k-points. ε∞ is from r²SCAN on a mesh of 3×3×2. Shears are engineering strains, and tensors are listed as xx, yy, zz, yz, xz and xy. Our DFT code returned:

```
strain xx +1%
stress 4.0947 0.8850 1.1201 0.2192 0.0612 0.0482
ε∞ 4.537427 4.511007 4.201635 0.021287 0.000154 -0.019785
O1 -0.42080 0.19446 0.04236
O2 0.14082 0.10768 0.14359
O3 -0.02409 0.00091 0.01211
O4 0.10731 -0.20524 0.00886
O5 -0.01561 -0.00558 0.01349
O6 -0.04786 -0.04712 -0.07135
O7 0.03623 0.05405 -0.07872
O8 0.00188 0.02269 -0.01251
O9 0.21560 0.14128 -0.15668
O10 0.00852 0.00927 0.03077
O11 -0.20021 -0.05435 -0.09878
O12 -0.01615 -0.03701 0.05322
O13 -0.02075 0.01868 0.00326
O14 0.12409 -0.08763 -0.02249
O15 -0.02200 -0.07714 0.02575
O16 0.18704 0.00356 0.03294
O17 -0.00704 0.07865 0.02701
O18 -0.62509 -0.12766 0.04839
O19 -0.38401 0.08759 0.16997
O20 -0.10271 0.00257 -0.00149
O21 -0.42362 -0.02459 -0.23383
O22 -0.03422 -0.04620 0.01553
O23 0.08997 -0.13317 -0.03579
O24 0.10730 0.11106 0.11147
O25 0.29771 -0.12322 -0.11672
O26 -0.03040 0.00526 -0.02718
O27 0.03158 0.05006 -0.05616
O28 -0.29219 -0.08124 -0.11060
Sr1 -0.01488 -0.01799 -0.00550
Sr2 -0.01068 -0.02467 0.00818
Sr3 0.00129 -0.01450 0.01343
Mo1 0.10900 0.05898 0.12939
Mo2 -0.30054 0.13610 0.08857
Mo3 0.12336 0.00064 0.34620
Mo4 0.54615 0.35260 -0.04377
Mo5 0.29477 -0.21245 -0.05745
Mo6 0.32777 -0.12983 -0.22523
Mo7 0.37101 0.09599 0.09873
Sn1 -0.13339 -0.06370 -0.04288
Sn2 0.00487 -0.01881 -0.02611

strain xx -1%
stress -4.4485 -0.9643 -1.2130 -0.2357 -0.0597 -0.0505
ε∞ 4.478321 4.510956 4.201855 0.018975 -0.003971 -0.016519
O1 0.44605 -0.21711 -0.04567
O2 -0.14561 -0.11269 -0.15153
O3 0.02542 -0.00196 -0.01333
O4 -0.10385 0.21485 -0.00912
O5 0.01408 0.00271 -0.02529
O6 0.04372 0.04776 0.06889
O7 -0.03696 -0.05945 0.08326
O8 -0.00114 -0.02511 0.01419
O9 -0.21989 -0.15020 0.16527
O10 -0.00783 -0.00863 -0.02979
O11 0.21243 0.06125 0.11074
O12 0.01685 0.03912 -0.05573
O13 0.02245 -0.01772 -0.00312
O14 -0.12556 0.09153 0.02340
O15 0.02183 0.08087 -0.02722
O16 -0.19923 -0.00213 -0.03111
O17 0.00522 -0.08464 -0.02835
O18 0.67914 0.14097 -0.05476
O19 0.40929 -0.09877 -0.19395
O20 0.10872 -0.00785 -0.01272
O21 0.44673 0.02739 0.25752
O22 0.03482 0.04975 -0.01639
O23 -0.09224 0.13835 0.03639
O24 -0.10460 -0.11614 -0.11743
O25 -0.31955 0.13958 0.13411
O26 0.03154 -0.00584 0.02868
O27 -0.02940 -0.05334 0.05521
O28 0.31466 0.09179 0.12848
Sr1 0.01669 0.01971 0.00519
Sr2 0.01289 0.02899 -0.00788
Sr3 0.00114 0.01609 -0.01567
Mo1 -0.11478 -0.06136 -0.13372
Mo2 0.32786 -0.15222 -0.09545
Mo3 -0.13955 -0.00179 -0.37029
Mo4 -0.60649 -0.37792 0.04686
Mo5 -0.31724 0.23637 0.06209
Mo6 -0.35567 0.14412 0.25089
Mo7 -0.41192 -0.10244 -0.10543
Sn1 0.14670 0.06678 0.04503
Sn2 -0.00669 0.01931 0.02774

strain yy +1%
stress 0.8842 4.0193 1.2202 -0.1338 -0.1271 -0.3002
ε∞ 4.510302 4.545456 4.203751 0.018428 -0.004280 -0.019486
O1 -0.16682 0.11335 0.03015
O2 0.11370 0.14011 0.14529
O3 0.03074 -0.29898 0.10038
O4 0.25031 -0.43006 -0.02665
O5 -0.02316 -0.03136 -0.02807
O6 -0.07495 -0.10854 -0.11244
O7 0.05324 0.15944 -0.18093
O8 -0.00658 0.32848 -0.10423
O9 0.07499 0.12709 -0.10037
O10 0.02922 0.08541 0.08839
O11 -0.00407 -0.01195 0.01331
O12 -0.01604 -0.09894 0.12792
O13 -0.00970 -0.01559 0.03804
O14 0.17110 -0.26477 -0.05165
O15 -0.06494 -0.53432 0.21790
O16 0.03072 0.00329 0.03042
O17 -0.10077 0.46043 0.20559
O18 -0.11017 -0.04956 0.01031
O19 -0.06040 0.03143 0.04059
O20 -0.01645 -0.03200 -0.01699
O21 -0.02319 -0.00077 -0.01555
O22 0.01337 -0.11304 -0.00363
O23 0.22406 -0.49966 -0.07321
O24 0.06691 0.14004 0.10354
O25 0.06360 -0.03546 -0.02789
O26 0.01992 0.13000 -0.13037
O27 0.02301 0.15783 0.02852
O28 -0.01884 -0.01618 -0.01936
Sr1 -0.01141 -0.03666 -0.04805
Sr2 0.02555 -0.01932 0.01245
Sr3 -0.02995 -0.04165 0.01086
Mo1 0.08922 -0.31719 -0.25715
Mo2 0.04690 -0.31422 0.23324
Mo3 -0.19668 0.26521 0.01494
Mo4 -0.20628 0.25732 0.06391
Mo5 0.12545 0.31354 -0.29739
Mo6 -0.12285 0.25306 -0.18147
Mo7 -0.21213 0.34813 0.15290
Sn1 0.01212 -0.01028 -0.06043
Sn2 0.01128 -0.03369 0.06718

strain yy -1%
stress -0.9652 -4.3461 -1.3213 0.1462 0.1367 0.3436
ε∞ 4.503865 4.477775 4.199799 0.021531 0.000313 -0.017041
O1 0.17410 -0.11179 -0.02965
O2 -0.12016 -0.14429 -0.15173
O3 -0.03047 0.32299 -0.11721
O4 -0.27549 0.45406 0.02760
O5 0.02325 0.03366 0.02974
O6 0.07803 0.11203 0.11542
O7 -0.05587 -0.16360 0.19085
O8 0.00478 -0.35886 0.12201
O9 -0.07836 -0.13048 0.10705
O10 -0.02925 -0.08644 -0.08993
O11 0.00647 0.01012 -0.01637
O12 0.01562 0.09452 -0.13092
O13 0.01412 0.02556 -0.05042
O14 -0.19033 0.27428 0.05977
O15 0.07427 0.57197 -0.24141
O16 -0.03152 -0.00389 -0.03396
O17 0.11101 -0.48882 -0.23012
O18 0.11506 0.05048 -0.01050
O19 0.06404 -0.03303 -0.04270
O20 0.02030 0.03445 0.01485
O21 0.02622 -0.00123 0.01786
O22 -0.01829 0.11501 0.01318
O23 -0.24907 0.53301 0.08173
O24 -0.07066 -0.14226 -0.10747
O25 -0.06509 0.03587 0.02896
O26 -0.02180 -0.13362 0.13836
O27 -0.01996 -0.16563 -0.03851
O28 0.01849 0.01396 0.01994
Sr1 0.01537 0.04470 0.05228
Sr2 -0.02877 0.02152 -0.01460
Sr3 0.03484 0.04896 -0.01218
Mo1 -0.09986 0.34708 0.28310
Mo2 -0.04822 0.33811 -0.24975
Mo3 0.21225 -0.28361 -0.01662
Mo4 0.22615 -0.28406 -0.07028
Mo5 -0.13479 -0.34554 0.32013
Mo6 0.13129 -0.27763 0.19620
Mo7 0.22953 -0.38005 -0.16179
Sn1 -0.01145 0.01449 0.06733
Sn2 -0.01578 0.03800 -0.07026

strain zz +1%
stress 1.1177 1.2147 3.4687 0.0311 0.0391 0.1949
ε∞ 4.517293 4.516663 4.222002 0.020723 -0.002165 -0.017685
O1 -0.02834 0.00722 0.04689
O2 0.20643 0.18636 0.21815
O3 -0.00190 -0.03827 0.08309
O4 -0.00063 -0.01005 0.03846
O5 0.00775 0.01178 -0.05793
O6 -0.15409 -0.14219 -0.20665
O7 0.12543 0.22454 -0.38001
O8 0.00202 0.11179 -0.04767
O9 0.13408 0.13715 -0.17243
O10 0.04229 0.16638 0.23901
O11 -0.05961 -0.01752 0.00791
O12 -0.00406 -0.21198 0.31265
O13 -0.00244 0.05639 -0.04484
O14 0.00742 0.00665 -0.07098
O15 -0.00239 -0.10697 0.08931
O16 0.08821 0.00818 0.27693
O17 -0.03470 0.09723 0.12712
O18 -0.02834 -0.00089 -0.00091
O19 -0.05463 0.02372 0.12038
O20 -0.02241 0.00637 -0.11990
O21 -0.18145 -0.01928 -0.14791
O22 -0.01708 0.00411 0.02711
O23 0.03297 -0.04885 -0.03507
O24 0.13347 0.12031 0.16080
O25 0.02088 -0.03394 -0.07925
O26 0.01102 0.17850 -0.19704
O27 0.09786 0.10043 -0.16184
O28 0.00087 -0.01723 -0.06739
Sr1 0.01592 0.04398 0.00990
Sr2 0.01090 0.04495 0.03467
Sr3 0.04350 0.03686 -0.00519
Mo1 0.02579 0.12941 -0.10173
Mo2 0.18737 0.00683 -0.04706
Mo3 0.05586 -0.20124 0.12642
Mo4 -0.14311 -0.41114 -0.15927
Mo5 -0.22681 -0.02000 0.01280
Mo6 -0.16050 -0.15197 -0.07517
Mo7 -0.14765 -0.31784 0.21171
Sn1 0.11136 -0.00328 -0.01498
Sn2 -0.09126 0.04347 0.04991

strain zz -1%
stress -1.2154 -1.3269 -3.7215 -0.0306 -0.0429 -0.2153
ε∞ 4.497312 4.505512 4.181914 0.019486 -0.001794 -0.018756
O1 0.03024 -0.00833 -0.04777
O2 -0.21979 -0.19859 -0.22193
O3 0.00317 0.03796 -0.08306
O4 -0.00058 0.01297 -0.04167
O5 -0.00719 -0.00854 0.07545
O6 0.16453 0.15369 0.21371
O7 -0.13467 -0.24429 0.40037
O8 -0.00056 -0.11449 0.03953
O9 -0.14080 -0.14410 0.17332
O10 -0.04302 -0.18133 -0.24572
O11 0.05872 0.01270 -0.02278
O12 0.00685 0.23103 -0.33373
O13 -0.00047 -0.06000 0.06026
O14 -0.00774 -0.00718 0.07362
O15 0.00371 0.11090 -0.09042
O16 -0.09132 -0.01299 -0.31877
O17 0.03583 -0.10199 -0.12915
O18 0.03272 0.00118 0.00211
O19 0.05780 -0.02633 -0.12275
O20 0.02839 -0.00276 0.13937
O21 0.19042 0.01836 0.14756
O22 0.02125 0.00070 -0.03972
O23 -0.03545 0.05159 0.03477
O24 -0.14110 -0.12537 -0.15891
O25 -0.02195 0.03542 0.07930
O26 -0.01055 -0.18902 0.19762
O27 -0.10804 -0.10772 0.17916
O28 -0.00199 0.01768 0.06872
Sr1 -0.01748 -0.04716 -0.01376
Sr2 -0.01301 -0.04864 -0.03639
Sr3 -0.04417 -0.03747 0.00660
Mo1 -0.02207 -0.13892 0.10705
Mo2 -0.19442 -0.01010 0.07719
Mo3 -0.05972 0.20616 -0.11652
Mo4 0.15388 0.44225 0.17344
Mo5 0.23137 0.02177 -0.02707
Mo6 0.16761 0.15758 0.06202
Mo7 0.15399 0.33963 -0.21917
Sn1 -0.11908 0.00911 0.01286
Sn2 0.09466 -0.04534 -0.05472

strain yz +2%
stress 0.4160 -0.3521 -0.0345 2.3532 0.4883 -0.1156
ε∞ 4.519204 4.516419 4.201577 0.050157 0.004024 -0.016379
O1 -0.02821 0.07238 0.02877
O2 0.21344 0.29120 0.25008
O3 -0.02712 0.22183 -0.06739
O4 0.00857 -0.04862 -0.02964
O5 0.06437 -0.01848 -0.02132
O6 -0.13105 -0.21655 -0.19223
O7 -0.16421 -0.37553 0.44745
O8 0.02488 -0.25317 0.06584
O9 -0.19734 -0.30481 0.23049
O10 0.07717 0.13511 0.29876
O11 -0.08321 -0.00066 -0.05262
O12 0.02194 0.37814 -0.34944
O13 0.00572 0.06442 0.06894
O14 0.02415 -0.17738 0.01157
O15 0.04162 0.43458 -0.20801
O16 0.00964 0.03204 0.06250
O17 -0.05866 0.36602 0.10196
O18 0.04734 0.01426 -0.01706
O19 -0.01831 0.09205 0.02025
O20 0.04846 -0.02811 -0.04185
O21 -0.04091 -0.05871 -0.04991
O22 0.03439 -0.04742 -0.01075
O23 0.09078 -0.22754 -0.08838
O24 0.15098 0.21051 0.16607
O25 -0.06602 -0.07159 -0.07964
O26 -0.04319 -0.21971 0.29210
O27 -0.06601 0.06739 0.19165
O28 -0.02839 -0.07774 -0.05889
Sr1 0.02564 -0.10814 0.05039
Sr2 -0.03775 0.02998 0.13018
Sr3 0.03502 -0.01963 0.00733
Mo1 0.17532 -0.71070 0.30720
Mo2 0.13486 0.56721 -0.01953
Mo3 0.20796 0.35471 -0.26004
Mo4 -0.07513 0.14545 -0.71800
Mo5 -0.20016 -0.60900 0.03326
Mo6 -0.20567 -0.35985 -0.11518
Mo7 0.01465 0.53694 -0.47877
Sn1 0.06311 -0.13551 -0.02075
Sn2 -0.04869 0.05462 0.11461

strain yz -2%
stress -0.4929 0.2075 -0.1570 -2.3224 -0.4777 0.0943
ε∞ 4.496501 4.507209 4.203654 -0.010326 -0.007721 -0.019844
O1 0.02871 -0.07266 -0.02805
O2 -0.23510 -0.30198 -0.27289
O3 0.02790 -0.21741 0.06342
O4 -0.00945 0.04763 0.03309
O5 -0.06475 0.02137 0.02848
O6 0.14711 0.22663 0.21111
O7 0.14756 0.34463 -0.40737
O8 -0.02472 0.23610 -0.05897
O9 0.17901 0.29165 -0.21809
O10 -0.08359 -0.14709 -0.32289
O11 0.08257 -0.00282 0.04206
O12 -0.01823 -0.35864 0.31949
O13 -0.00426 -0.06145 -0.07561
O14 -0.02783 0.17781 -0.01006
O15 -0.03612 -0.40292 0.19945
O16 -0.00866 -0.02769 -0.07063
O17 0.06408 -0.39078 -0.11905
O18 -0.04200 -0.01189 0.01678
O19 0.02290 -0.09329 -0.02580
O20 -0.04480 0.03038 0.04970
O21 0.04568 0.05959 0.05003
O22 -0.03688 0.05534 0.02478
O23 -0.09409 0.23642 0.08573
O24 -0.16553 -0.22575 -0.18055
O25 0.06418 0.07208 0.07954
O26 0.04126 0.19210 -0.26075
O27 0.06597 -0.07565 -0.20923
O28 0.03296 0.07841 0.06335
Sr1 -0.02643 0.09995 -0.04121
Sr2 0.04035 -0.03208 -0.13000
Sr3 -0.03868 0.01557 -0.00618
Mo1 -0.18845 0.71188 -0.26589
Mo2 -0.14680 -0.56645 0.00158
Mo3 -0.19402 -0.34049 0.26125
Mo4 0.08395 -0.10421 0.70199
Mo5 0.21262 0.60640 -0.03144
Mo6 0.22403 0.37167 0.11951
Mo7 -0.00852 -0.50234 0.46405
Sn1 -0.06287 0.12662 0.04150
Sn2 0.05094 -0.06666 -0.12221

strain xz +2%
stress 0.0570 -0.3035 0.0017 0.4690 2.1492 0.3397
ε∞ 4.507266 4.501406 4.207926 0.024033 0.026366 -0.022686
O1 0.16750 -0.07758 -0.07568
O2 0.34882 0.19430 0.30746
O3 0.06612 0.04249 -0.03882
O4 0.04547 0.01119 -0.01239
O5 0.04305 0.00083 -0.08566
O6 -0.21580 -0.13540 -0.17452
O7 -0.14484 -0.14924 0.21284
O8 -0.03728 -0.07967 0.04083
O9 -0.30889 -0.22111 0.21970
O10 0.06033 0.11212 0.12079
O11 -0.18934 -0.04062 -0.04558
O12 0.04175 0.06832 -0.07826
O13 0.00113 0.02318 -0.02538
O14 -0.07065 -0.01178 0.04713
O15 0.05741 0.03116 -0.00153
O16 -0.00224 0.00412 0.16818
O17 0.03288 -0.06768 -0.06719
O18 0.10053 0.03129 -0.06653
O19 0.34396 -0.05952 -0.05551
O20 0.09796 -0.00708 -0.08186
O21 -0.43271 -0.01558 -0.28845
O22 0.01904 0.00870 -0.10267
O23 -0.06331 0.02583 0.02559
O24 0.24591 0.12320 0.15355
O25 -0.21972 0.01764 0.03451
O26 -0.00153 -0.07824 0.07223
O27 -0.18185 -0.07364 0.14993
O28 -0.27245 -0.01132 -0.02810
Sr1 -0.00869 0.01337 0.07399
Sr2 0.03427 -0.03544 0.04448
Sr3 0.04920 0.00507 0.03160
Mo1 0.43268 0.13932 0.09241
Mo2 0.40573 0.14194 0.22996
Mo3 0.66065 0.27031 0.11073
Mo4 -0.18865 -0.07780 -0.34470
Mo5 -0.34031 -0.07877 -0.19187
Mo6 -0.69354 -0.17060 -0.21618
Mo7 0.22341 0.20396 -0.15041
Sn1 -0.01196 -0.02697 0.10976
Sn2 -0.09403 -0.05032 -0.11438

strain xz -2%
stress -0.1855 0.2235 -0.1622 -0.4967 -2.1657 -0.3623
ε∞ 4.507963 4.521989 4.196775 0.016539 -0.030065 -0.013348
O1 -0.15952 0.07438 0.07561
O2 -0.36805 -0.22126 -0.33056
O3 -0.06332 -0.04559 0.03864
O4 -0.04250 -0.01077 0.00717
O5 -0.04842 -0.00267 0.07447
O6 0.22040 0.14842 0.18212
O7 0.14426 0.14000 -0.20013
O8 0.03807 0.07743 -0.04012
O9 0.28891 0.20160 -0.20097
O10 -0.05579 -0.11792 -0.11826
O11 0.20621 0.04519 0.05729
O12 -0.04817 -0.06598 0.07431
O13 -0.00018 -0.02338 0.02704
O14 0.06945 0.01253 -0.04422
O15 -0.05776 -0.02853 0.00124
O16 -0.00400 0.00004 -0.15868
O17 -0.03350 0.06065 0.06438
O18 -0.09929 -0.02913 0.06829
O19 -0.32322 0.05364 0.04361
O20 -0.09508 0.00337 0.06605
O21 0.47782 0.01905 0.31058
O22 -0.01571 -0.00528 0.09267
O23 0.06287 -0.02069 -0.02247
O24 -0.25796 -0.13859 -0.16717
O25 0.21431 -0.01341 -0.03019
O26 0.00445 0.07688 -0.07572
O27 0.17229 0.06397 -0.12785
O28 0.26938 0.01446 0.02938
Sr1 0.00733 -0.01075 -0.07101
Sr2 -0.03788 0.03276 -0.05870
Sr3 -0.05651 -0.00949 -0.03446
Mo1 -0.44067 -0.13934 -0.12183
Mo2 -0.41870 -0.16017 -0.24055
Mo3 -0.67762 -0.25277 -0.12503
Mo4 0.18440 0.08847 0.35700
Mo5 0.35487 0.09022 0.18260
Mo6 0.70313 0.19810 0.24697
Mo7 -0.22384 -0.19107 0.15699
Sn1 0.00555 0.03359 -0.10431
Sn2 0.10401 0.05201 0.11582

strain xy +2%
stress 0.0545 -0.6920 0.3765 -0.1125 0.3552 1.7406
ε∞ 4.501463 4.510153 4.203205 0.022127 -0.005376 0.016930
O1 0.36492 -0.25620 -0.02348
O2 0.23852 0.20276 0.15860
O3 -0.02309 0.06467 -0.04812
O4 -0.31414 0.44921 0.02464
O5 0.03126 -0.03727 -0.03861
O6 -0.14885 -0.09648 -0.12794
O7 0.09336 0.09284 -0.14748
O8 0.01623 -0.06730 0.03063
O9 0.20468 0.18268 -0.13079
O10 0.00268 0.02837 0.05398
O11 -0.08031 -0.03780 -0.01684
O12 -0.01996 -0.05228 0.06381
O13 0.05302 -0.02235 -0.05396
O14 -0.12335 0.27609 0.00537
O15 -0.07634 -0.13586 0.04590
O16 -0.06603 0.06118 0.08243
O17 0.05899 -0.19462 -0.06564
O18 -0.25449 -0.11445 0.04046
O19 0.14423 -0.05296 -0.03100
O20 0.02352 -0.03195 -0.05248
O21 -0.06503 -0.05280 -0.01454
O22 -0.02429 0.03033 0.04717
O23 -0.25921 0.39940 0.02975
O24 0.20425 0.10241 0.11611
O25 -0.18248 0.08850 0.00605
O26 0.00374 -0.03111 0.02230
O27 0.10105 -0.00898 -0.08971
O28 -0.14787 -0.05174 -0.01148
Sr1 -0.02402 -0.02433 0.05223
Sr2 -0.08455 -0.00297 -0.06873
Sr3 0.06166 -0.01654 -0.00942
Mo1 0.17802 0.29159 0.09447
Mo2 0.29949 0.11395 0.04738
Mo3 0.01512 -0.42790 0.22662
Mo4 0.61830 -0.36139 -0.14104
Mo5 -0.47203 0.24435 -0.13087
Mo6 -0.36537 -0.25585 -0.08809
Mo7 0.24085 -0.39569 0.15562
Sn1 -0.11703 0.05321 0.02054
Sn2 -0.10541 0.04726 -0.03385

strain xy -2%
stress -0.1421 0.5941 -0.4431 0.0972 -0.3460 -1.7232
ε∞ 4.514573 4.513540 4.201447 0.018284 0.001406 -0.053543
O1 -0.33088 0.23977 0.01659
O2 -0.25066 -0.21232 -0.17599
O3 0.02758 -0.07104 0.04369
O4 0.29391 -0.41134 -0.02507
O5 -0.03398 0.03917 0.03814
O6 0.14860 0.10148 0.13352
O7 -0.09619 -0.09546 0.15501
O8 -0.01918 0.06792 -0.02810
O9 -0.21720 -0.19380 0.14756
O10 -0.00628 -0.02854 -0.05433
O11 0.09202 0.03947 0.02063
O12 0.02021 0.04838 -0.06231
O13 -0.04796 0.02075 0.05027
O14 0.10616 -0.25029 -0.00097
O15 0.07456 0.13463 -0.04636
O16 0.06702 -0.05798 -0.08090
O17 -0.06211 0.18997 0.05820
O18 0.26705 0.11399 -0.04265
O19 -0.14154 0.04925 0.02787
O20 -0.02048 0.02669 0.04526
O21 0.06893 0.04950 0.01509
O22 0.02310 -0.02981 -0.04451
O23 0.24956 -0.36924 -0.02357
O24 -0.21249 -0.11238 -0.12557
O25 0.17559 -0.08461 -0.00085
O26 -0.00591 0.02981 -0.02185
O27 -0.09838 0.00540 0.08353
O28 0.15142 0.05042 0.01249
Sr1 0.02149 0.02076 -0.05248
Sr2 0.08785 0.00066 0.06792
Sr3 -0.06204 0.01610 0.00685
Mo1 -0.18170 -0.28721 -0.09592
Mo2 -0.29717 -0.12303 -0.05651
Mo3 0.01284 0.41653 -0.23854
Mo4 -0.61030 0.32937 0.14393
Mo5 0.45279 -0.21672 0.14426
Mo6 0.37368 0.26298 0.10825
Mo7 -0.23555 0.38091 -0.16215
Sn1 0.11312 -0.04885 -0.01486
Sn2 0.10249 -0.04129 0.03443
```

For the strain xx, ε∞ xx has the slope (4.537427 − 4.478321)/0.02 = 2.9553. The slope of the inverse is −ε∞⁻¹ (slope) ε∞⁻¹. Here and for the indices, ε∞ is the unstrained one of the permittivity's run, from a mesh of 3×3×2, whose xx, yy, zz, yz, xz and xy are 4.5167, 4.5258, 4.2090, 0.0168, -0.0029, -0.0213. With the light's pairs xx, yy, zz, yz, xz and xy as rows and the strains as columns, and averaged over the symmetry, p with the atoms held is:

```
-0.145  -0.016  -0.049  -0.028   0.001   0.015
 0.000  -0.165  -0.027  -0.011   0.025   0.003
 0.001  -0.011  -0.113   0.004  -0.016  -0.002
-0.006   0.009  -0.003  -0.079  -0.010  -0.005
-0.011   0.012   0.001  -0.016  -0.074   0.009
 0.007   0.005  -0.003  -0.004   0.012  -0.086
```

The strain's forces shift the atoms by the inverse of the force constants times those forces, and the Raman tensors turn the shifts into a further change of ε∞, 4π/V times their product. That adds:

```
 0.388   0.105   0.108   0.024  -0.006  -0.002
 0.121   0.405   0.143   0.012   0.001  -0.028
 0.162   0.151   0.248   0.013   0.014   0.008
 0.010  -0.015  -0.004   0.060   0.018  -0.001
 0.023  -0.010  -0.006   0.031   0.052  -0.008
 0.012  -0.004   0.032  -0.005  -0.005   0.054
```

So the whole tensor is:

```
 0.243   0.089   0.059  -0.004  -0.005   0.013
 0.121   0.239   0.115   0.001   0.027  -0.025
 0.163   0.140   0.135   0.017  -0.001   0.005
 0.004  -0.006  -0.007  -0.019   0.008  -0.006
 0.012   0.002  -0.005   0.015  -0.023   0.002
 0.020   0.001   0.029  -0.009   0.007  -0.032
```

The strain yy was repeated from a mesh of 4×4×3, which returned these values of ε∞ for its two senses:

```
4.518342 4.558963 4.211023 0.015232 -0.005064 -0.022343
4.511532 4.491287 4.206881 0.018449 -0.000474 -0.019938
```

Its largest entry is p₁₁ = 0.243. The tests of the frequencies move the ions' part by up to 0.0007, and the Raman tensors' error by up to 0.0052. That repeat moves its column by up to 0.0009. In quadrature, and rounded up, that is ±0.006. The cutoff and the size of the strains weren't tested.

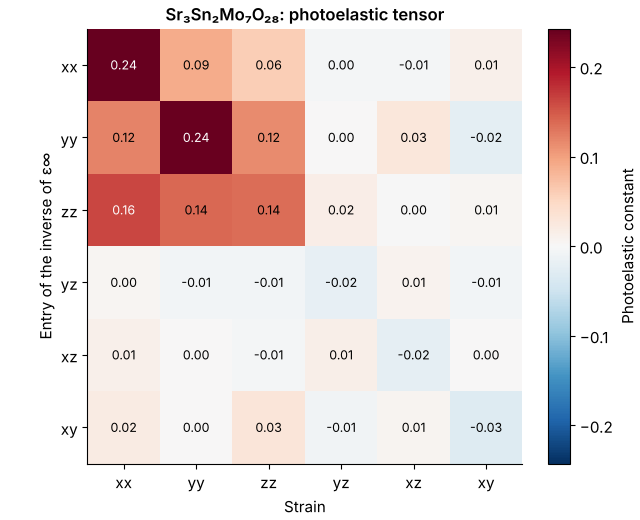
The photoelastic constants of ordering F1-1 (P1), with the atoms free: the change of each entry of the inverse of ε∞ for each strain.

The same stresses and forces give the elastic constants in GPa, with the atoms free:

```
211.3   48.0   70.3    0.1    1.9    9.4
 48.0  180.4   66.4    3.6    1.2   -5.8
 70.3   66.4  164.7   -6.4   -1.9   -3.6
  0.1    3.6   -6.4   25.3   -6.2    1.6
  1.9    1.2   -1.9   -6.2   34.1    3.2
  9.4   -5.8   -3.6    1.6    3.2   30.7
```

Their inverse gives the strains for a pressure of 1 GPa as -0.2760, -0.3524, -0.3492, -0.0354, 0.0040, -0.0215%. Through p, ε∞ then changes by 0.02431, 0.03222 and 0.02519 along x, y and z, and over 2n that is 0.00572, 0.00757 and 0.00614 in the index for each GPa.

Sound bends light in proportion to n⁶p²/ρv³. The density ρ is 5237 kg/m³, and the speed v of a compression along each axis, taken as √(C/ρ) with that axis's own constant, is 6353, 5869 and 5607 m/s. With the light's polarisation as rows and the sound's direction as columns, the figures in 10⁻¹⁵ s³/kg are:

```
4.04  0.69  0.35
1.01  5.02  1.34
1.47  1.38  1.48
```

That leaves out the coupling to shear waves along an axis of low symmetry.

The error bars are numerical, and rounded up. They leave out the functional's own error, which is usually the larger, and all effects of temperature.

These are this log's own runs. The modes and the unstrained crystal's tensors are from those of the earlier logs, whose wall times name their builds.

```
Our DFT code, r²SCAN+rVV10, the stress and forces of a strained cell: 40 atoms (P1 at rest), 4×4×3 k-points, 500 eV, 17 s (median of 12 runs) on one NVIDIA H100 GPU
Our DFT code, r²SCAN, ε∞ of a strained cell: 40 atoms (P1 at rest), 3×3×2 k-points, 500 eV, 52 s (median of 12 runs) on one NVIDIA H100 GPU; the unmoved cell's ε∞ took 4 s, but in a newer build
Our DFT code, r²SCAN, ε∞ of a strained cell, from a finer mesh: 40 atoms (P1 at rest), 4×4×3 k-points, 500 eV, 133 s (median of 2 runs) on one NVIDIA H100 GPU
```
